# The orderings of K3TaNbRuO9 on framework F1

The nominal charges in K3TaNbRuO9 are K +1, Ta +5, Nb +5, Ru +5 and O -2. This lists ways in which its elements can be arranged on one framework, each relaxed, atoms and cell together. These energies come from a learned interatomic potential, not from DFT, and are for static structures at zero pressure.

Framework F1 was taken from state S1. In its cell of 45 atoms, Nb, Ru and Ta share sites, which gives 1680 arrangements. With the shared sites taken as alike it has space group Pm-3m, and 54 symmetry operations map the cell on itself. Symmetry leaves 32 distinct ones, and all were relaxed.

The mean cell, in Å and degrees: a 8.812, b 8.814, c 8.810, α 113.6, β 66.4, γ 113.6
Its other atoms, in fractional coordinates:
K 0.003 0.999 0.998
K 0.448 0.222 0.109
K 0.892 0.444 0.220
K 0.337 0.666 0.331
K 0.781 0.888 0.442
K 0.225 0.110 0.553
K 0.670 0.333 0.665
K 0.114 0.555 0.776
K 0.559 0.777 0.887
O 0.281 0.887 0.943
O 0.337 0.164 0.831
O 0.170 0.831 0.665
O 0.726 0.110 0.053
O 0.782 0.388 0.942
O 0.615 0.054 0.776
O 0.170 0.332 0.165
O 0.226 0.610 0.054
O 0.060 0.277 0.887
O 0.615 0.554 0.276
O 0.671 0.831 0.164
O 0.504 0.498 0.998
O 0.059 0.776 0.388
O 0.115 0.054 0.276
O 0.949 0.721 0.109
O 0.504 0.998 0.498
O 0.559 0.277 0.387
O 0.394 0.943 0.221
O 0.948 0.221 0.609
O 0.003 0.498 0.498
O 0.837 0.165 0.331
O 0.393 0.443 0.720
O 0.448 0.720 0.609
O 0.281 0.388 0.442
O 0.837 0.665 0.832
O 0.892 0.943 0.720
O 0.725 0.610 0.554
The shared sites:
1 0.392 0.944 0.720
2 0.836 0.166 0.831
3 0.280 0.390 0.942
4 0.724 0.610 0.054
5 0.168 0.833 0.165
6 0.614 0.056 0.275
7 0.059 0.278 0.387
8 0.503 0.500 0.498
9 0.947 0.721 0.609

Each line gives the elements on the shared sites in that order, the space group before relaxing if it isn't P1, the number of arrangements that symmetry makes the same as this one, the relaxed volume in Å³/atom, and the energy in meV per atom above the lowest state of K3TaNbRuO9 that the search found. 

Ta Ta Ta Nb Ru Ru Nb Ru Nb, ×54, 12.24, +3.0
Nb Ru Nb Ru Nb Ru Ta Ta Ta, ×54, 12.24, +5.0
Ta Ta Ru Ru Ta Nb Ru Nb Nb, ×54, 12.25, +3.5
Ta Nb Ta Nb Ru Nb Ru Ru Ta, ×54, 12.25, +3.7
Ru Ta Ta Ta Nb Ru Nb Nb Ru, ×54, 12.26, +2.6
Ru Nb Ru Nb Ta Ta Ru Ta Nb, ×54, 12.24, +3.8
Nb Ta Ru Ru Ta Nb Ta Nb Ru, ×54, 12.24, +3.8
Ta Nb Ru Nb Ta Ru Ta Nb Ru, ×54, 12.28, +2.1
Nb Ru Ru Nb Nb Ta Ta Ru Ta, ×54, 12.22, +3.5
Ru Ta Ru Ta Nb Ta Nb Ru Nb, ×54, 12.24, +5.2
Ru Nb Ta Ru Nb Ta Ru Nb Ta, P3m1, ×6, 12.23, +2.8
Ta Ta Ru Ru Ru Nb Nb Ta Nb, ×54, 12.25, +5.1
Nb Nb Ta Ru Nb Ta Ru Ru Ta, ×54, 12.22, +4.7
Nb Ru Ru Ru Nb Ta Ta Nb Ta, ×54, 12.22, +5.6
Ta Nb Ru Ru Ru Ta Nb Ta Nb, ×54, 12.25, +5.0
Nb Nb Ru Nb Ru Ru Ta Ta Ta, ×54, 12.26, +2.7
Ru Ta Ru Ta Nb Nb Nb Ta Ru, ×54, 12.24, +3.7
Nb Ta Ru Nb Ta Nb Ta Ru Ru, ×54, 12.25, +3.1
Ta Nb Nb Ru Ta Nb Ta Ru Ru, ×54, 12.24, +5.4
Nb Ru Nb Ru Ta Ta Ta Ru Nb, ×54, 12.24, +3.0
Ta Ru Ta Ru Ta Nb Nb Ru Nb, ×54, 12.23, +3.2
Ru Ru Nb Ta Ta Nb Ru Ta Nb, ×54, 12.25, +2.5
Ta Ta Ru Nb Ta Nb Ru Ru Nb, ×54, 12.24, +5.3
Ta Ta Ru Ta Ru Nb Nb Ru Nb, ×54, 12.23, +3.6
Ru Nb Nb Ta Ru Ta Ta Nb Ru, ×54, 12.24, +5.1
Ru Nb Ta Ru Ta Ru Nb Ta Nb, ×54, 12.25, +3.9
Ru Nb Nb Ta Nb Ta Ru Ta Ru, ×54, 12.24, +3.1
Ta Nb Ta Ru Nb Ta Nb Ru Ru, ×54, 12.23, +5.4
Ta Ta Ru Ru Nb Ta Nb Ru Nb, ×54, 12.23, +5.3
Nb Nb Ru Ru Ta Ta Ru Ta Nb, ×54, 12.25, +3.8
Nb Nb Ru Ta Ru Ru Ta Nb Ta, ×54, 12.25, +3.3
Ru Nb Nb Ta Ru Nb Ta Ru Ta, ×54, 12.23, +3.5

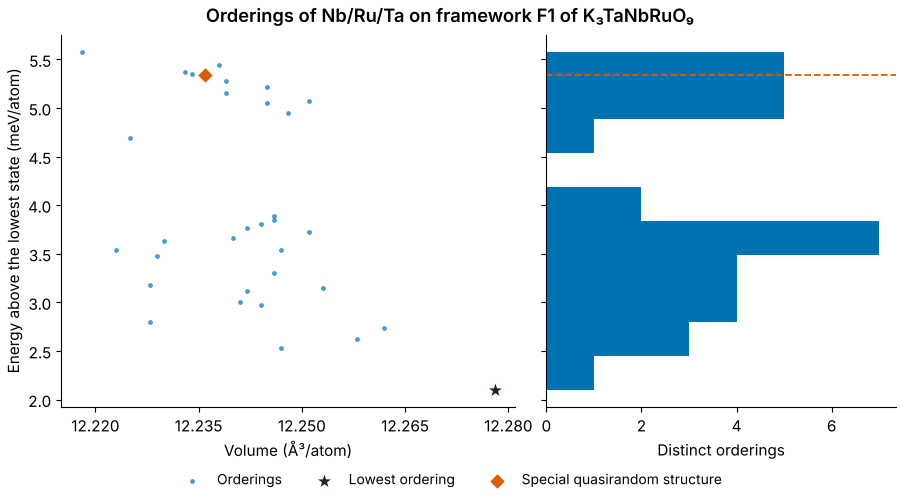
The 32 distinct orderings of Nb/Ru/Ta in the 45-atom cell of framework F1 lie from +2.1 to +5.6 meV/atom once relaxed. The special quasirandom structure lies at +5.3. The mean over all arrangements is +4.0.
